# Charges and bonding: Ca2Sn5I2O6, polymorph S1

The nominal charges in Ca2Sn5I2O6 are Ca +2, Sn +2, I -1 and O -2.

It is one ordered structure, in space group P-1.

Bader's analysis divides space at the surfaces across which the electron density has no gradient, so that each nucleus has a basin. The basins were found in the density of all electrons, rebuilt from the projector-augmented waves, with the weights of Yu and Trinkle in critic2. The smooth valence density was then added up in them, since a grid can't resolve the cusps at the nuclei.

The cell has 30 atoms, and these vectors in Å, which fix the axes x, y and z and all fractional coordinates: a₁ = (8.3015, 0.0041, -0.0012); a₂ = (3.9701, 8.7353, -0.0386); a₃ = (1.1312, 3.1638, 9.7334). The density is that of r²SCAN+rVV10 in VASP at 600 eV, on a 3×2×2 mesh of k-points, and is tabulated on a grid of 120×144×150 points.

```
       N       E                     dE             d eps       ncg     rms          rms(c)
DAV:   1    -0.509160796741E+03   -0.50916E+03   -0.91031E+00  5008   0.390E+01    0.389E+00
DAV:   2    -0.509083556395E+03    0.77240E-01   -0.16621E+00  5200   0.206E+01    0.246E+00
DAV:   3    -0.509068538023E+03    0.15018E-01   -0.46707E-01  5376   0.873E+00    0.214E+00
DAV:   4    -0.509089203211E+03   -0.20665E-01   -0.12707E-01  5304   0.509E+00    0.124E+00
DAV:   5    -0.509092117835E+03   -0.29146E-02   -0.53995E-02  5352   0.449E+00    0.196E-01
DAV:   6    -0.509093682692E+03   -0.15649E-02   -0.20269E-02  5112   0.160E+00    0.266E-01
DAV:   7    -0.509093779015E+03   -0.96323E-04   -0.33668E-03  5304   0.508E-01    0.226E-01
DAV:   8    -0.509093439915E+03    0.33910E-03   -0.74293E-04  5104   0.363E-01    0.145E-01
DAV:   9    -0.509093021414E+03    0.41850E-03   -0.15067E-03  4048   0.444E-01    0.490E-02
DAV:  10    -0.509092806183E+03    0.21523E-03   -0.49656E-04  4512   0.250E-01    0.595E-02
DAV:  11    -0.509092816296E+03   -0.10114E-04   -0.14753E-04  3920   0.118E-01    0.355E-02
DAV:  12    -0.509092800996E+03    0.15300E-04   -0.16902E-05  2280   0.650E-02    0.179E-02
DAV:  13    -0.509092745983E+03    0.55014E-04   -0.89849E-05  3456   0.861E-02    0.189E-02
DAV:  14    -0.509092740143E+03    0.58397E-05   -0.75829E-06  2072   0.747E-02
   1 F= -.50909274E+03 E0= -.50909274E+03  d E =-.609574E-26
```

This is critic2's table, with the atoms in order of atomic number. Volumes are in bohr³, each of 0.14818 Å³. The last column has the valence electrons in each basin, and the columns cp, ncp and mult, which label the sites, aren't used. Nor are Pop and Lap, the sums of the whole density and its Laplacian, which the cusps spoil.

```
* Integrated atomic properties
# Integrable properties 1 to 4
# Id   cp   ncp   Name  Z   mult     Volume            Pop             Lap          electrons
  1    1    1      O    8   --   1.01557259E+02  9.39861858E+00  5.40968956E+00  7.38063456E+00
  2    2    2      O    8   --   1.03701039E+02  9.43574392E+00 -1.30030827E+00  7.36535527E+00
  3    3    3      O    8   --   1.04932059E+02  9.41325110E+00 -1.19192986E+00  7.38380186E+00
  4    4    4      O    8   --   1.14825750E+02  9.34188663E+00  1.82995399E+01  7.33547579E+00
  5    5    2      O    8   --   1.03701039E+02  9.43574392E+00 -1.30030827E+00  7.36535527E+00
  6    6    3      O    8   --   1.04932059E+02  9.41325110E+00 -1.19192986E+00  7.38380186E+00
  7    7    4      O    8   --   1.14825750E+02  9.34188663E+00  1.82995399E+01  7.33547579E+00
  8    8    5      O    8   --   9.91283096E+01  9.44404246E+00 -2.65131491E+00  7.37144267E+00
  9    9    6      O    8   --   1.08213261E+02  9.35135832E+00  1.71089589E+01  7.36769852E+00
  10   10   1      O    8   --   1.01557259E+02  9.39861858E+00  5.40968956E+00  7.38063456E+00
  11   11   5      O    8   --   9.91283096E+01  9.44404246E+00 -2.65131491E+00  7.37144267E+00
  12   12   6      O    8   --   1.08213261E+02  9.35135832E+00  1.71089589E+01  7.36769852E+00
  13   13   7      Ca   20  --   8.54306592E+01  1.81062281E+01 -1.01157998E+01  8.40082752E+00
  14   14   8      Ca   20  --   8.45023931E+01  2.81505636E+01 -6.50879085E+00  8.43432741E+00
  15   15   7      Ca   20  --   8.54306592E+01  1.81062281E+01 -1.01157998E+01  8.40082752E+00
  16   16   9      Ca   20  --   8.31906099E+01  2.81536617E+01  9.92671417E-01  8.43743360E+00
  17   17   10     Sn   50  --   1.60159604E+02  4.68847291E+01  5.73367957E+00  1.26453202E+01
  18   18   11     Sn   50  --   1.98499799E+02  4.71400856E+01  9.72236903E+00  1.26749142E+01
  19   19   12     Sn   50  --   1.85515012E+02  4.72077332E+01 -3.74475164E+00  1.27012255E+01
  20   20   13     Sn   50  --   2.03477821E+02  4.98732511E+01 -1.86846542E+01  1.29818262E+01
  21   21   14     Sn   50  --   1.87158655E+02  4.69274990E+01  8.52784535E-01  1.26979802E+01
  22   22   12     Sn   50  --   1.85515012E+02  4.72077332E+01 -3.74475165E+00  1.27012255E+01
  23   23   13     Sn   50  --   2.03477821E+02  4.98732511E+01 -1.86846542E+01  1.29818262E+01
  24   24   10     Sn   50  --   1.60159604E+02  4.68847291E+01  5.73367957E+00  1.26453202E+01
  25   25   14     Sn   50  --   1.87158655E+02  4.69274990E+01  8.52784535E-01  1.26979802E+01
  26   26   11     Sn   50  --   1.98499799E+02  4.71400856E+01  9.72236903E+00  1.26749142E+01
  27   27   15     I    53  --   3.07517987E+02  8.43641519E+01 -1.47400551E+01  7.61479043E+00
  28   28   16     I    53  --   3.40488863E+02  5.20342757E+01 -1.94014794E+00  7.64282794E+00
  29   29   16     I    53  --   3.40488863E+02  5.20342757E+01 -1.94014794E+00  7.64282794E+00
  30   30   15     I    53  --   3.07517987E+02  8.43641519E+01 -1.47400551E+01  7.61479043E+00
------------------------------------------------------------------------------------------------
  Sum                            4.76890516E+03  9.54149934E+02 -8.10196354E-11  2.80000003E+02
```

critic2 took 8.0 s, reading the grids included, with 16 threads (AMD EPYC).

The basins hold 280.000 of the cell's 280 valence electrons, and fill 706.68 of its 706.68 Å³. An atom's charge is the valence count that the calculation gives it, less the electrons N in its basin. Its radius is that of a sphere of the basin's volume.

| Site | Atoms | Fractional position | Valence | N | Charge (e) | Volume (Å³) | Radius (Å) |
| --- | --- | --- | --- | --- | --- | --- | --- |
| Ca1 | 2 | 0.965 0.926 0.371 | 10 | 8.401 | +1.599 | 12.66 | 1.45 |
| Ca2 | 1 | 0.500 0.000 0.500 | 10 | 8.434 | +1.566 | 12.52 | 1.44 |
| Ca3 | 1 | 0.000 0.000 0.000 | 10 | 8.437 | +1.563 | 12.33 | 1.43 |
| Sn1 | 2 | 0.380 0.847 0.242 | 14 | 12.645 | +1.355 | 23.73 | 1.78 |
| Sn2 | 2 | 0.291 0.682 0.624 | 14 | 12.675 | +1.325 | 29.41 | 1.91 |
| Sn3 | 2 | 0.115 0.225 0.211 | 14 | 12.701 | +1.299 | 27.49 | 1.87 |
| Sn4 | 2 | 0.207 0.278 0.828 | 14 | 12.982 | +1.018 | 30.15 | 1.93 |
| Sn5 | 2 | 0.436 0.844 0.836 | 14 | 12.698 | +1.302 | 27.73 | 1.88 |
| I1 | 2 | 0.234 0.339 0.520 | 7 | 7.615 | -0.615 | 45.57 | 2.22 |
| I2 | 2 | 0.212 0.628 0.120 | 7 | 7.643 | -0.643 | 50.46 | 2.29 |
| O1 | 2 | 0.125 0.018 0.173 | 6 | 7.381 | -1.381 | 15.05 | 1.53 |
| O2 | 2 | 0.016 0.840 0.612 | 6 | 7.365 | -1.365 | 15.37 | 1.54 |
| O3 | 2 | 0.668 0.122 0.353 | 6 | 7.384 | -1.384 | 15.55 | 1.55 |
| O4 | 2 | 0.265 0.772 0.416 | 6 | 7.335 | -1.335 | 17.02 | 1.60 |
| O5 | 2 | 0.384 0.054 0.287 | 6 | 7.371 | -1.371 | 14.69 | 1.52 |
| O6 | 2 | 0.211 0.058 0.839 | 6 | 7.368 | -1.368 | 16.04 | 1.56 |

For an error bar the charges were found again in r²SCAN with lighter settings: 500 eV, a 2×2×2 mesh, a grid of 100×120×128 points and no rVV10.

```
* Integrated atomic properties
# Integrable properties 1 to 4
# Id   cp   ncp   Name  Z   mult     Volume            Pop             Lap          electrons
  1    1    1      O    8   --   1.01527686E+02  9.35426057E+00  8.31279757E+00  7.38054752E+00
  2    2    2      O    8   --   1.03636913E+02  9.29925532E+00 -2.56746292E+00  7.36518472E+00
  3    3    3      O    8   --   1.04822285E+02  9.36595602E+00  9.28007848E+00  7.38382823E+00
  4    4    4      O    8   --   1.14936525E+02  9.29451548E+00 -2.66021564E-01  7.33604429E+00
  5    5    2      O    8   --   1.03636913E+02  9.29925532E+00 -2.56746292E+00  7.36518472E+00
  6    6    3      O    8   --   1.04822285E+02  9.36595602E+00  9.28007848E+00  7.38382823E+00
  7    7    4      O    8   --   1.14936525E+02  9.29451548E+00 -2.66021564E-01  7.33604429E+00
  8    8    5      O    8   --   9.89792630E+01  9.31168647E+00  4.28620873E+00  7.37094381E+00
  9    9    6      O    8   --   1.08028554E+02  9.39856315E+00 -1.14312066E+01  7.36671870E+00
  10   10   1      O    8   --   1.01527686E+02  9.35426057E+00  8.31279757E+00  7.38054752E+00
  11   11   5      O    8   --   9.89792630E+01  9.31168647E+00  4.28620873E+00  7.37094381E+00
  12   12   6      O    8   --   1.08028554E+02  9.39856315E+00 -1.14312066E+01  7.36671870E+00
  13   13   7      Ca   20  --   8.55930857E+01  1.73905682E+01 -2.27800121E+00  8.40100257E+00
  14   14   8      Ca   20  --   8.46817078E+01  3.56509711E+01  6.38122841E+00  8.43406213E+00
  15   15   7      Ca   20  --   8.55930857E+01  1.73905682E+01 -2.27800121E+00  8.40100257E+00
  16   16   9      Ca   20  --   8.33564970E+01  3.56546166E+01 -6.37453969E+00  8.43771547E+00
  17   17   10     Sn   50  --   1.60298452E+02  4.79632040E+01 -7.87340149E+00  1.26466074E+01
  18   18   11     Sn   50  --   1.98395088E+02  4.99956007E+01 -9.15732121E+00  1.26748729E+01
  19   19   12     Sn   50  --   1.85460363E+02  4.72060021E+01 -6.23145602E+00  1.27002652E+01
  20   20   13     Sn   50  --   2.03280046E+02  4.81440460E+01  1.34409268E+01  1.29749961E+01
  21   21   14     Sn   50  --   1.87129405E+02  4.73445931E+01 -1.37391910E+00  1.26975877E+01
  22   22   12     Sn   50  --   1.85460363E+02  4.72060021E+01 -6.23145602E+00  1.27002652E+01
  23   23   13     Sn   50  --   2.03280046E+02  4.81440460E+01  1.34409268E+01  1.29749961E+01
  24   24   10     Sn   50  --   1.60298452E+02  4.79632040E+01 -7.87340149E+00  1.26466074E+01
  25   25   14     Sn   50  --   1.87129405E+02  4.73445931E+01 -1.37391910E+00  1.26975877E+01
  26   26   11     Sn   50  --   1.98395088E+02  4.99956007E+01 -9.15732121E+00  1.26748729E+01
  27   27   15     I    53  --   3.07620220E+02  5.07578676E+01  5.22534068E+00  7.61705056E+00
  28   28   16     I    53  --   3.40725594E+02  5.10809869E+01  6.30093546E-01  7.64846664E+00
  29   29   16     I    53  --   3.40725594E+02  5.10809869E+01  6.30093546E-01  7.64846664E+00
  30   30   15     I    53  --   3.07620220E+02  5.07578676E+01  5.22534068E+00  7.61705056E+00
------------------------------------------------------------------------------------------------
  Sum                            4.76890516E+03  9.03119799E+02 -1.54303237E-11  2.80000010E+02
```

critic2 took 5.6 s, reading the grids included, with 16 threads (Intel(R) Xeon(R) Processor).

Then they were found with those settings in the hybrid HSE06.

```
       N       E                     dE             d eps       ncg     rms          rms(c)
DAV:   1    -0.216820677238E+03   -0.21682E+03   -0.90399E+00  4620   0.266E+01    0.165E+00
DAV:   2    -0.216965667228E+03   -0.14499E+00   -0.99581E-01  4976   0.762E+00    0.180E+00
DAV:   3    -0.216984077466E+03   -0.18410E-01   -0.10005E-01  4572   0.206E+00    0.154E+00
DAV:   4    -0.216990386715E+03   -0.63092E-02   -0.24569E-02  3552   0.139E+00    0.118E+00
DAV:   5    -0.216992908282E+03   -0.25216E-02   -0.61754E-03  2856   0.707E-01    0.885E-01
DAV:   6    -0.216994099724E+03   -0.11914E-02   -0.17651E-03  1940   0.640E-01    0.671E-01
DAV:   7    -0.216994777727E+03   -0.67800E-03   -0.17036E-03  1788   0.534E-01    0.503E-01
DAV:   8    -0.216995212583E+03   -0.43486E-03   -0.11159E-03  1648   0.572E-01    0.378E-01
DAV:   9    -0.216995573510E+03   -0.36093E-03   -0.17692E-03  1688   0.485E-01    0.281E-01
DAV:  10    -0.216995790881E+03   -0.21737E-03   -0.72490E-04  1508   0.531E-01    0.209E-01
DAV:  11    -0.216995938899E+03   -0.14802E-03   -0.63498E-04  1504   0.422E-01    0.155E-01
DAV:  12    -0.216996048817E+03   -0.10992E-03   -0.52217E-04  1444   0.476E-01    0.115E-01
DAV:  13    -0.216996136175E+03   -0.87358E-04   -0.47589E-04  1440   0.385E-01    0.843E-02
DAV:  14    -0.216996206897E+03   -0.70722E-04   -0.41334E-04  1440   0.414E-01
   1 F= -.21699621E+03 E0= -.21699621E+03  d E =-.599415E-26
```

```
* Integrated atomic properties
# Integrable properties 1 to 4
# Id   cp   ncp   Name  Z   mult     Volume            Pop             Lap          electrons
  1    1    1      O    8   --   1.01817592E+02  9.36865270E+00  7.75875783E+00  7.39433814E+00
  2    2    2      O    8   --   1.04089127E+02  9.31608309E+00 -2.66311619E+00  7.38132339E+00
  3    3    3      O    8   --   1.05220808E+02  9.38147039E+00  9.27477778E+00  7.39879232E+00
  4    4    4      O    8   --   1.15178384E+02  9.30758050E+00 -1.22424319E-01  7.34850562E+00
  5    5    2      O    8   --   1.04089040E+02  9.31608174E+00 -2.66323201E+00  7.38132020E+00
  6    6    3      O    8   --   1.05220768E+02  9.38147241E+00  9.27318339E+00  7.39879485E+00
  7    7    4      O    8   --   1.15178205E+02  9.30758127E+00 -1.22257997E-01  7.34850572E+00
  8    8    5      O    8   --   9.94602337E+01  9.32932889E+00  3.80899487E+00  7.38791795E+00
  9    9    6      O    8   --   1.08393646E+02  9.41495639E+00 -1.15137253E+01  7.38243565E+00
  10   10   1      O    8   --   1.01817533E+02  9.36865677E+00  7.75841803E+00  7.39434132E+00
  11   11   5      O    8   --   9.94601748E+01  9.32933161E+00  3.80893165E+00  7.38792092E+00
  12   12   6      O    8   --   1.08394066E+02  9.41496858E+00 -1.15139706E+01  7.38245139E+00
  13   13   7      Ca   20  --   8.52830953E+01  1.73737853E+01 -2.15801703E+00  8.38483829E+00
  14   14   8      Ca   20  --   8.44656847E+01  3.56374269E+01  6.37254353E+00  8.41970475E+00
  15   15   7      Ca   20  --   8.52830903E+01  1.73737870E+01 -2.15802647E+00  8.38483877E+00
  16   16   9      Ca   20  --   8.30969237E+01  3.56423567E+01 -5.48650279E+00  8.42455182E+00
  17   17   10     Sn   50  --   1.60136135E+02  4.79524622E+01 -7.34421435E+00  1.26363096E+01
  18   18   11     Sn   50  --   1.97975181E+02  4.99805471E+01 -8.36490372E+00  1.26600872E+01
  19   19   12     Sn   50  --   1.84974258E+02  4.71897810E+01 -6.03002710E+00  1.26844949E+01
  20   20   13     Sn   50  --   2.01951177E+02  4.81130538E+01  1.35795459E+01  1.29442834E+01
  21   21   14     Sn   50  --   1.86359611E+02  4.73254952E+01 -1.39293398E+00  1.26790111E+01
  22   22   12     Sn   50  --   1.84974189E+02  4.71897640E+01 -6.02957529E+00  1.26844865E+01
  23   23   13     Sn   50  --   2.01950310E+02  4.81128899E+01  1.35797260E+01  1.29442647E+01
  24   24   10     Sn   50  --   1.60136174E+02  4.79524632E+01 -7.34419961E+00  1.26363104E+01
  25   25   14     Sn   50  --   1.86359391E+02  4.73254730E+01 -1.39295336E+00  1.26790084E+01
  26   26   11     Sn   50  --   1.97975390E+02  4.99805982E+01 -8.36715057E+00  1.26600914E+01
  27   27   15     I    53  --   3.08264258E+02  5.07682094E+01  4.40160753E+00  7.62779965E+00
  28   28   16     I    53  --   3.41568185E+02  5.11000385E+01  3.24260453E-01  7.66773782E+00
  29   29   16     I    53  --   3.41568066E+02  5.11000460E+01  3.24307748E-01  7.66773751E+00
  30   30   15     I    53  --   3.08264465E+02  5.07682098E+01  4.40217592E+00  7.62780649E+00
------------------------------------------------------------------------------------------------
  Sum                            4.76890516E+03  9.03122551E+02  2.57900368E-11  2.80000010E+02
```

The error bar is the root of the sum of the squares of the two changes in each element's mean. It covers the settings and the choice between these two functionals, and not the choice of how to divide space.

| Element | First run (e) | Lighter settings (e) | HSE06 (e) | ± |
| --- | --- | --- | --- | --- |
| Ca | +1.582 | +1.582 | +1.597 | 0.015 |
| Sn | +1.260 | +1.261 | +1.279 | 0.018 |
| I | -0.629 | -0.633 | -0.648 | 0.015 |
| O | -1.367 | -1.367 | -1.382 | 0.015 |

Hirshfeld's rule divides space otherwise. It shares the density at each point among the atoms in proportion to their free, neutral densities, and usually gives smaller charges. Here it was applied to the smooth valence density of the first run.

```
* Integrated atomic properties
# Integrable properties 1 to 4
# Id   cp   ncp   Name  Z   mult     Volume            Pop             Lap          electrons
  1    1    1      O    8   --   5.70412223E+01  8.40123530E+00 -2.59379052E+00  6.37976677E+00
  2    2    2      O    8   --   5.79203914E+01  8.44020802E+00 -2.61039462E+00  6.36635202E+00
  3    3    3      O    8   --   5.75450802E+01  8.40631300E+00 -2.60894639E+00  6.37341995E+00
  4    4    4      O    8   --   6.28936560E+01  8.38908693E+00 -2.44977355E+00  6.37709731E+00
  5    5    2      O    8   --   5.79203914E+01  8.44020802E+00 -2.61039462E+00  6.36635202E+00
  6    6    3      O    8   --   5.75450802E+01  8.40631300E+00 -2.60894639E+00  6.37341995E+00
  7    7    4      O    8   --   6.28936560E+01  8.38908693E+00 -2.44977355E+00  6.37709731E+00
  8    8    5      O    8   --   5.58580225E+01  8.42854211E+00 -2.66560123E+00  6.35171859E+00
  9    9    6      O    8   --   5.96005292E+01  8.35560235E+00 -2.57559505E+00  6.36798658E+00
  10   10   1      O    8   --   5.70412223E+01  8.40123530E+00 -2.59379052E+00  6.37976677E+00
  11   11   5      O    8   --   5.58580225E+01  8.42854211E+00 -2.66560123E+00  6.35171859E+00
  12   12   6      O    8   --   5.96005292E+01  8.35560235E+00 -2.57559505E+00  6.36798658E+00
  13   13   7      Ca   20  --   1.74803137E+02  1.94295966E+01  3.67181140E+00  9.70632286E+00
  14   14   8      Ca   20  --   1.74369163E+02  2.94817872E+01  3.22452183E+00  9.73724722E+00
  15   15   7      Ca   20  --   1.74803137E+02  1.94295966E+01  3.67181140E+00  9.70632286E+00
  16   16   9      Ca   20  --   1.78570189E+02  2.95184446E+01  3.16784365E+00  9.77417787E+00
  17   17   10     Sn   50  --   2.05388096E+02  4.78555026E+01  2.38523613E+00  1.36229709E+01
  18   18   11     Sn   50  --   2.44139946E+02  4.80975703E+01  2.35172569E+00  1.36408986E+01
  19   19   12     Sn   50  --   2.28802195E+02  4.81417539E+01  2.25879633E+00  1.36425354E+01
  20   20   13     Sn   50  --   2.49320004E+02  5.05636068E+01  1.20628269E+00  1.36665782E+01
  21   21   14     Sn   50  --   2.31653579E+02  4.78524141E+01  2.22653281E+00  1.36308154E+01
  22   22   12     Sn   50  --   2.28802195E+02  4.81417539E+01  2.25879633E+00  1.36425354E+01
  23   23   13     Sn   50  --   2.49320004E+02  5.05636068E+01  1.20628269E+00  1.36665782E+01
  24   24   10     Sn   50  --   2.05388096E+02  4.78555026E+01  2.38523613E+00  1.36229709E+01
  25   25   14     Sn   50  --   2.31653579E+02  4.78524141E+01  2.22653281E+00  1.36308154E+01
  26   26   11     Sn   50  --   2.44139946E+02  4.80975703E+01  2.35172569E+00  1.36408986E+01
  27   27   15     I    53  --   2.46960391E+02  8.37375144E+01 -9.05793829E-01  7.01352912E+00
  28   28   16     I    53  --   2.76056655E+02  5.14759049E+01 -8.86672586E-01  7.10429708E+00
  29   29   16     I    53  --   2.76056655E+02  5.14759049E+01 -8.86672586E-01  7.10429708E+00
  30   30   15     I    53  --   2.46960391E+02  8.37375144E+01 -9.05793826E-01  7.01352912E+00
------------------------------------------------------------------------------------------------
  Sum                            4.76890516E+03  9.54149934E+02 -6.27749808E-09  2.80000003E+02
```

critic2 took 16.0 s, reading the grids included, with 16 threads (AMD EPYC).

| Element | Valence | Mean N | Hirshfeld charge (e) | Bader charge (e) |
| --- | --- | --- | --- | --- |
| Ca | 10 | 9.731 | +0.269 | +1.582 |
| Sn | 14 | 13.641 | +0.359 | +1.260 |
| I | 7 | 7.059 | -0.059 | -0.629 |
| O | 6 | 6.369 | -0.369 | -1.367 |

The nominal charges are oxidation states that were assumed with the composition, and not calculated, so they need not be this structure's. Against them the mean Bader charges are Ca +1.58 for +2 (79%), Sn +1.26 for +2 (63%), I -0.63 for -1 (63%) and O -1.37 for -2 (68%).

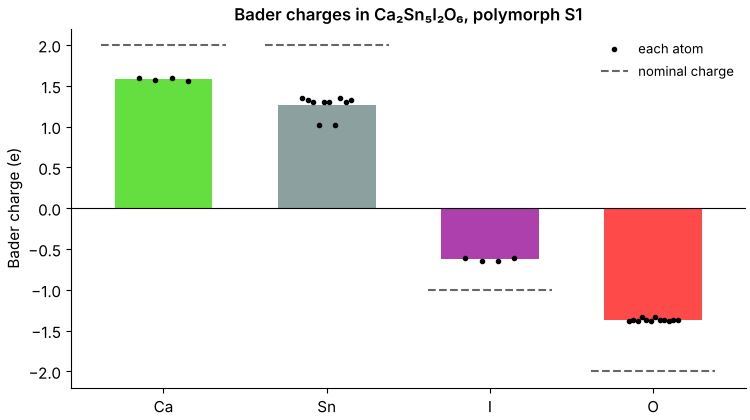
The Bader charge of each atom (dots) and each element's mean (bars), with the assumed nominal charges (dashed).

Neighbours are pairs with no third atom in the sphere that they span, and within 1.2 times either atom's nearest distance, with each distance scaled by the two covalent radii. A contact with under a fifth of the density of the densest one between the same elements is left out, as is one whose line dips twice. Along each pair's straight line the density of all electrons was interpolated, and its least value found. That lies close to the bond critical point of an unbent bond. It is low where closed shells touch, and higher where electrons are shared. Its place divides the distance into two radii.

| Pair | Distance (Å) | In the cell | Least density (e/Å³) | First radius (Å) | Second radius (Å) |
| --- | --- | --- | --- | --- | --- |
| Sn1–O4 | 1.996 | 2 | 0.769 | 1.02 | 0.98 |
| Sn2–O4 | 2.034 | 2 | 0.698 | 1.04 | 1.00 |
| Sn4–O6 | 2.065 | 2 | 0.668 | 1.05 | 1.01 |
| Sn3–O2 | 2.066 | 2 | 0.669 | 1.05 | 1.01 |
| Sn5–O3 | 2.090 | 2 | 0.635 | 1.07 | 1.02 |
| Sn1–O1 | 2.094 | 2 | 0.629 | 1.07 | 1.03 |
| Sn3–O1 | 2.114 | 2 | 0.600 | 1.08 | 1.04 |
| Sn2–O3 | 2.130 | 2 | 0.573 | 1.09 | 1.04 |
| Sn5–O6 | 2.134 | 2 | 0.567 | 1.09 | 1.05 |
| Sn2–O2 | 2.148 | 2 | 0.555 | 1.10 | 1.05 |
| Sn1–O5 | 2.189 | 2 | 0.505 | 1.12 | 1.07 |
| Sn5–O5 | 2.190 | 2 | 0.509 | 1.12 | 1.07 |
| Sn3–O5 | 2.193 | 2 | 0.502 | 1.12 | 1.07 |
| Ca3–O1 | 2.244 | 2 | 0.349 | 1.12 | 1.12 |
| Ca2–O5 | 2.310 | 2 | 0.297 | 1.16 | 1.16 |
| Ca2–O3 | 2.313 | 2 | 0.296 | 1.16 | 1.16 |
| Ca1–O4 | 2.319 | 2 | 0.293 | 1.16 | 1.16 |
| Ca1–O2 | 2.378 | 2 | 0.256 | 1.19 | 1.19 |
| Ca1–O2 | 2.381 | 2 | 0.245 | 1.19 | 1.19 |
| Ca1–O3 | 2.388 | 2 | 0.248 | 1.19 | 1.19 |
| Ca3–O6 | 2.388 | 2 | 0.247 | 1.19 | 1.19 |
| Ca1–O1 | 2.433 | 2 | 0.223 | 1.22 | 1.22 |
| Ca1–O6 | 2.665 | 2 | 0.129 | 1.31 | 1.36 |
| Sn4–I1 | 3.036 | 2 | 0.251 | 1.37 | 1.67 |
| Sn4–I2 | 3.242 | 2 | 0.184 | 1.49 | 1.75 |
| Sn1–Sn4 | 3.213 | 2 | 0.192 | 1.70 | 1.51 |
| Ca3–I2 | 3.132 | 2 | 0.138 | 1.35 | 1.79 |
| Ca2–I1 | 3.146 | 2 | 0.134 | 1.35 | 1.79 |
| Ca1–I1 | 3.422 | 2 | 0.075 | 1.44 | 1.98 |

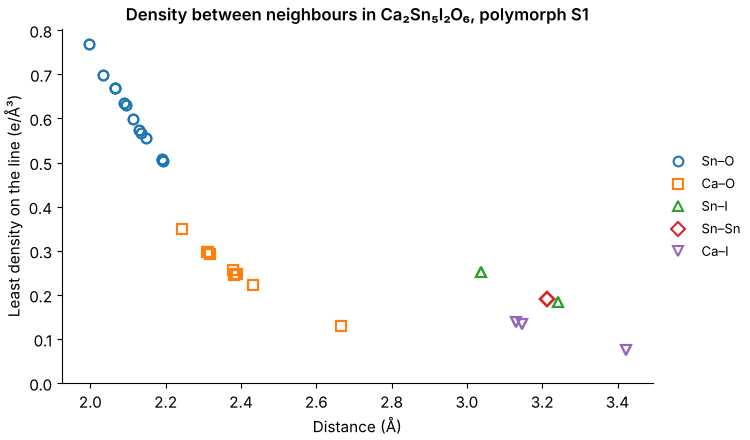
The least electron density on the straight line between each pair of neighbours, against their distance.

This is the density in e/Å³ along the densest contact of each pair of elements, against the share of the way from the first atom to the second.

| Share | Sn–O, 2.00 Å | Ca–O, 2.24 Å | Sn–I, 3.04 Å | Sn–Sn, 3.21 Å | Ca–I, 3.13 Å |
| --- | --- | --- | --- | --- | --- |
| 0.15 | 34.4 | 8.14 | 16.6 | 14 | 5.12 |
| 0.20 | 22.4 | 5.44 | 5.77 | 4.41 | 2.81 |
| 0.25 | 12.7 | 3.76 | 1.92 | 1.5 | 1.23 |
| 0.30 | 6.14 | 2.22 | 0.762 | 0.694 | 0.51 |
| 0.35 | 2.92 | 1.22 | 0.403 | 0.418 | 0.232 |
| 0.40 | 1.51 | 0.676 | 0.282 | 0.292 | 0.146 |
| 0.45 | 0.945 | 0.422 | 0.251 | 0.227 | 0.143 |
| 0.50 | 0.775 | 0.349 | 0.271 | 0.196 | 0.184 |
| 0.55 | 0.815 | 0.397 | 0.332 | 0.195 | 0.263 |
| 0.60 | 1.02 | 0.557 | 0.444 | 0.23 | 0.385 |
| 0.65 | 1.41 | 0.872 | 0.625 | 0.332 | 0.572 |
| 0.70 | 2.04 | 1.44 | 0.935 | 0.603 | 0.869 |
| 0.75 | 3.03 | 2.38 | 1.71 | 1.45 | 1.53 |
| 0.80 | 4.42 | 3.9 | 4.8 | 4.44 | 4.12 |
| 0.85 | 6.17 | 6 | 17.3 | 14 | 15.4 |

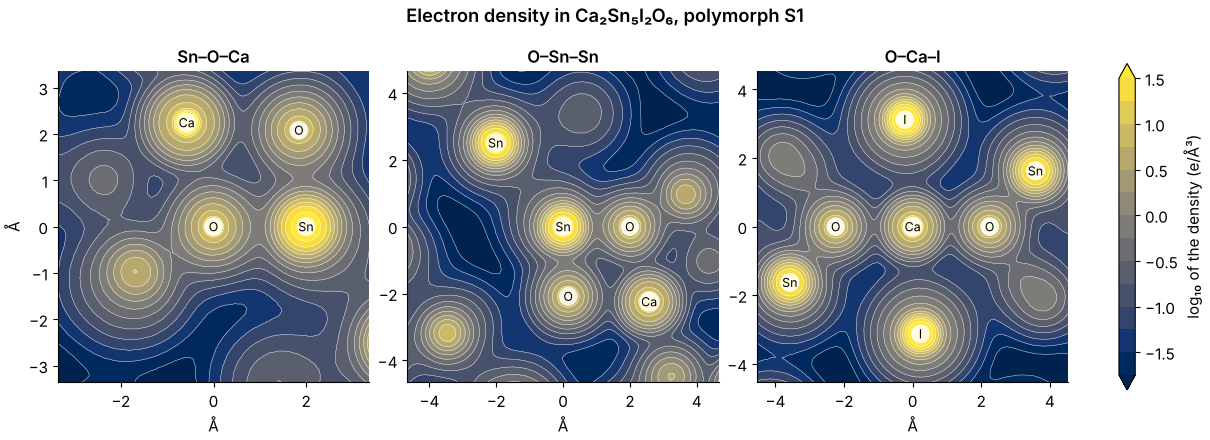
The density of all electrons in planes through Sn–O–Ca, O–Sn–Sn and O–Ca–I, with contours a quarter of a decade apart. Atoms within 0.35 Å of a plane are labelled.

The electron localisation function, ELF, is near 1 where electrons pair, 0.5 in a uniform gas, and near 0 between closed shells. It was found from the smooth valence orbitals on a grid of 50×60×64 points, so it is only qualitative near a nucleus, and means nothing inside the cores. These are its values along the same lines.

| Share | Sn–O | Ca–O | Sn–I | Sn–Sn | Ca–I |
| --- | --- | --- | --- | --- | --- |
| 0.25 | 0.03 | 0.86 | 0.23 | 0.38 | 0.82 |
| 0.30 | 0.08 | 0.85 | 0.29 | 0.48 | 0.54 |
| 0.35 | 0.16 | 0.73 | 0.26 | 0.54 | 0.16 |
| 0.40 | 0.23 | 0.41 | 0.26 | 0.64 | 0.06 |
| 0.45 | 0.26 | 0.14 | 0.38 | 0.65 | 0.15 |
| 0.50 | 0.30 | 0.08 | 0.55 | 0.54 | 0.52 |
| 0.55 | 0.42 | 0.23 | 0.71 | 0.42 | 0.77 |
| 0.60 | 0.61 | 0.54 | 0.80 | 0.34 | 0.85 |
| 0.65 | 0.76 | 0.78 | 0.84 | 0.30 | 0.87 |
| 0.70 | 0.81 | 0.86 | 0.85 | 0.34 | 0.87 |
| 0.75 | 0.79 | 0.87 | 0.82 | 0.29 | 0.85 |

| Pair | Mean ELF where the density is least |
| --- | --- |
| Sn–O | 0.27 |
| Ca–O | 0.07 |
| Sn–I | 0.36 |
| Sn–Sn | 0.47 |
| Ca–I | 0.07 |

Its maxima above 0.6 that lie over 0.45 Å from every nucleus mark bonding pairs, lone pairs, or the closed outer shell of an anion or a cation. One this close to a heavy atom can lie inside its core. In a void with almost no density the function is unreliable. Those over 0.5 Å beyond the nearest atom's covalent radius aren't listed. This is the highest beside each site.

| Nearest site | ELF | Fractional position | Distance (Å) | Next nearest | Its distance (Å) |
| --- | --- | --- | --- | --- | --- |
| I1 | 0.91 | 0.200 0.450 0.484 | 0.93 | O4 | 3.20 |
| I2 | 0.90 | 0.760 0.417 0.953 | 0.95 | Ca3 | 3.54 |
| Ca1 | 0.87 | 0.940 0.967 0.312 | 0.60 | O1 | 2.09 |
| O1 | 0.87 | 0.880 0.967 0.891 | 0.62 | Ca3 | 1.76 |
| O5 | 0.87 | 0.400 0.050 0.344 | 0.60 | Ca2 | 1.72 |
| O6 | 0.87 | 0.180 0.033 0.891 | 0.59 | Ca3 | 1.84 |
| Ca2 | 0.87 | 0.540 0.933 0.500 | 0.59 | O3 | 2.28 |
| Ca3 | 0.87 | 0.940 0.067 0.984 | 0.61 | O1 | 2.23 |
| O4 | 0.87 | 0.200 0.833 0.406 | 0.60 | Ca1 | 1.80 |
| Sn2 | 0.86 | 0.620 0.467 0.250 | 1.56 | O3 | 2.99 |
| O2 | 0.86 | 0.020 0.900 0.609 | 0.58 | Ca1 | 1.80 |
| O3 | 0.86 | 0.260 0.933 0.641 | 0.61 | Ca1 | 1.78 |
| Sn3 | 0.84 | 0.940 0.617 0.906 | 1.53 | O1 | 3.15 |
| Sn5 | 0.83 | 0.460 0.283 0.031 | 1.56 | O5 | 3.04 |
| Sn4 | 0.77 | 0.200 0.417 0.875 | 1.53 | Sn3 | 3.25 |
| Sn1 | 0.76 | 0.500 0.850 0.125 | 1.48 | Sn4 | 2.25 |

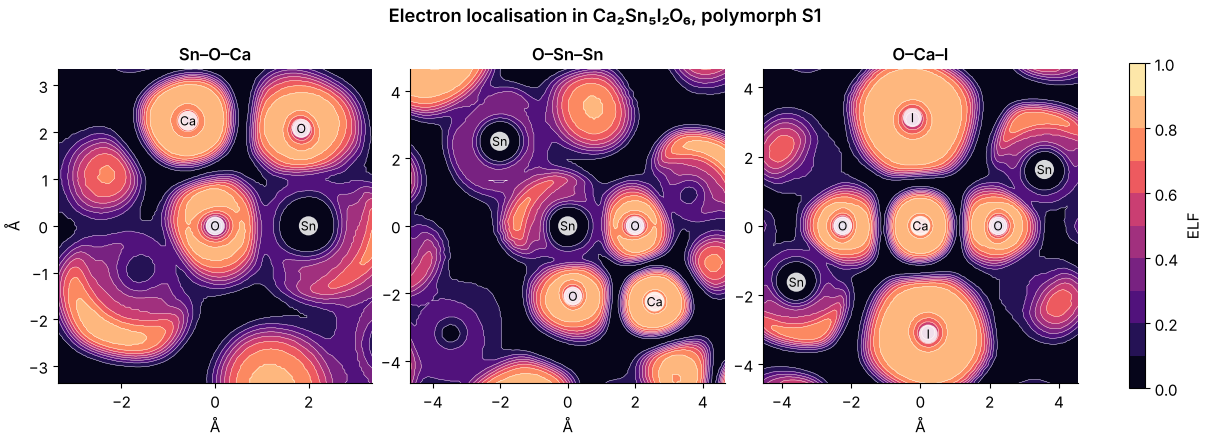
The electron localisation function of the valence electrons in planes through Sn–O–Ca, O–Sn–Sn and O–Ca–I. Atoms within 0.35 Å of a plane are labelled, and values inside their cores mean nothing. Any specks or ragged edges where the density is low are numerical noise.

VASP averages an electron's electrostatic energy in the smooth density over a small sphere round each nucleus. Between atoms of one element, a lower energy tends to bind the core electrons more tightly. It isn't a core level, which also feels exchange and correlation, and the true shape of the atom's own shells inside its sphere. So calculated core levels can split by more or less. These are VASP's values in eV, with the atoms in order of atomic number.

```
 average (electrostatic) potential at core
       1-120.2149       2-120.0471       3-120.2493       4-119.9875       5-120.0471
       6-120.2493       7-119.9875       8-120.6718       9-120.5051      10-120.2149
      11-120.6718      12-120.5051      13 -99.1645      14 -99.3612      15 -99.1645
      16 -99.1577      17 -82.2324      18 -81.8365      19 -82.0587      20 -82.8318
      21 -82.1766      22 -82.0587      23 -82.8318      24 -82.2324      25 -82.1766
      26 -81.8365      27 -97.3119      28 -96.8593      29 -96.8593      30 -97.3119
```

| Site | Energy at the core (eV) | Below the element's mean (eV) | Madelung potential of the Bader charges (V) | Of the nominal charges (V) |
| --- | --- | --- | --- | --- |
| Ca1 | -99.165 | -0.05 | -19.75 | -28.03 |
| Ca2 | -99.361 | +0.15 | -18.47 | -26.24 |
| Ca3 | -99.158 | -0.05 | -15.25 | -20.49 |
| Sn1 | -82.232 | +0.01 | -14.31 | -20.99 |
| Sn2 | -81.837 | -0.39 | -14.97 | -22.88 |
| Sn3 | -82.059 | -0.17 | -13.35 | -19.98 |
| Sn4 | -82.832 | +0.60 | -6.51 | -11.82 |
| Sn5 | -82.177 | -0.05 | -12.58 | -18.75 |
| I1 | -97.312 | +0.23 | +2.97 | +4.63 |
| I2 | -96.859 | -0.23 | +5.94 | +9.50 |
| O1 | -120.215 | -0.06 | +13.32 | +18.62 |
| O2 | -120.047 | -0.23 | +10.70 | +14.15 |
| O3 | -120.249 | -0.03 | +11.93 | +15.95 |
| O4 | -119.987 | -0.29 | +10.58 | +14.63 |
| O5 | -120.672 | +0.39 | +12.62 | +18.13 |
| O6 | -120.505 | +0.23 | +13.93 | +21.03 |

The Madelung potentials are Ewald sums over point charges at the other nuclei. A higher one binds electrons more tightly, but it leaves out the atom's own charge and the shapes of its neighbours, so it need not follow small shifts. Their energy, E = ½ Σ qV, is -8.11 eV per atom with the Bader charges and -17.03 with the nominal ones.
